# The melt: density, structure, diffusion, conductivity and viscosity: CeCr2AgO8, polymorph S1

The nominal charges in CeCr2AgO8 are Ce +3, Cr +6, Ag +1 and O -2.

Classical molecular dynamics of the melt in a learned interatomic potential, with diffusion from mean squared displacements and viscosity from the Green–Kubo relation. A melt has no memory of a polymorph, so this holds for the composition. The box holds 288 atoms for 82 ps, so the melt cannot part into two liquids or lose a gas as a real one might, and diffusion in so small a box is somewhat too slow. The nuclei are classical, and the potential has no explicit electrons.

A box of 288 atoms was melted at 1720 K and drawn out into a cube. Copies were run at 1.05, 1.2 and 1.35 times 1200 K, from which a slab of polymorph S1 showed signs of melting beside its melt in the runs on the crystal. The melting point may lie well below that. Each settled for 12 ps and was measured for 20 ps at zero pressure, and then ran for 50 ps at its mean volume with a weak thermostat. The time step was 2 fs.

A run is left out if it swelled to over 2.5 times the volume of the crystal at rest, as when something boils off, or if its volume drifted steadily by over 6% from the first three tenths of the measured stretch to the last three. So is any run hotter than one that swelled.

| T (K) | Volume over the crystal's | Drift (%) | Kept |
| --- | --- | --- | --- |
| 1260 | 1.21 ± 0.02 | 2.8 | yes |
| 1440 | 1.25 ± 0.03 | -1.4 | yes |
| 1620 | 1.26 ± 0.02 | 3.1 | yes |

At 1620 K the volume still changed by over 3%, so the values there are rough.

## Density and heat capacity

The enthalpy is measured from the crystal at rest, whose volume is 13.47 Å³ per atom. Errors are from five blocks, and are doubled, since a melt's blocks are correlated. The density is 1.66054 × 39.997/V, where 39.997 is the mean atomic mass.

| T set (K) | T found (K) | Enthalpy (meV/atom) | V (Å³/atom) | Density (g/cm³) |
| --- | --- | --- | --- | --- |
| 1260 | 1260 | 437.9 ± 6.0 | 16.27 ± 0.21 | 4.083 ± 0.052 |
| 1440 | 1452 | 510.2 ± 8.9 | 16.81 ± 0.42 | 3.951 ± 0.100 |
| 1620 | 1611 | 560.8 ± 6.9 | 17.03 ± 0.26 | 3.899 ± 0.059 |

A melt that is still settling, or boiling, shows a drift. These are successive tenths of each measured stretch, as the enthalpy and V.

| Tenth | 1260 K | 1440 K | 1620 K |
| --- | --- | --- | --- |
| 1 | 433.3, 16.13 | 501.9, 16.66 | 575.4, 16.44 |
| 2 | 441.7, 15.89 | 502.3, 16.59 | 565.6, 16.67 |
| 3 | 431.7, 16.14 | 504.8, 16.60 | 554.8, 16.92 |
| 4 | 431.5, 16.26 | 519.7, 16.82 | 553.2, 17.11 |
| 5 | 428.8, 16.02 | 524.0, 17.57 | 542.9, 17.31 |
| 6 | 433.4, 16.22 | 528.8, 17.59 | 561.2, 17.01 |
| 7 | 442.0, 16.49 | 506.8, 17.12 | 559.8, 17.29 |
| 8 | 449.3, 16.37 | 507.1, 16.55 | 566.4, 17.36 |
| 9 | 453.8, 16.47 | 503.9, 16.34 | 561.5, 17.03 |
| 10 | 433.3, 16.68 | 502.3, 16.25 | 567.2, 17.19 |

A straight line's slope is Σ (T − T̄) y / Σ (T − T̄)², with the temperatures found, and its error is from the points' errors or their scatter, whichever is larger. With y = ln V the expansion is 8.21/61782 = 133 ± 56 × 10⁻⁶/K, and with y the enthalpy the heat capacity is 21696/61782 = 0.3512 meV/K per atom, or 4.08 ± 0.30 k.

## Structure

g(r) is the density of one element's atoms at a distance r from another's, over their mean density. It was gathered in steps of 0.05 Å, and is printed in steps of 0.1 Å from the first that isn't empty.

At 1260 K:

| r (Å) | O–O | O–Cr | O–Ag | O–Ce | Cr–Cr | Cr–Ag | Cr–Ce | Ag–Ag | Ag–Ce | Ce–Ce |
| --- | --- | --- | --- | --- | --- | --- | --- | --- | --- | --- |
| 1.45 | 0 | 0.13 | 0 | 0 | 0 | 0 | 0 | 0 | 0 | 0 |
| 1.55 | 0 | 4.92 | 0 | 0 | 0 | 0 | 0 | 0 | 0 | 0 |
| 1.65 | 0 | 11.46 | 0 | 0 | 0 | 0 | 0 | 0 | 0 | 0 |
| 1.75 | 0 | 6.45 | 0 | 0.03 | 0 | 0 | 0 | 0 | 0 | 0 |
| 1.85 | 0 | 2.58 | 0.02 | 0.40 | 0 | 0 | 0 | 0 | 0 | 0 |
| 1.95 | 0 | 1.15 | 0.22 | 1.06 | 0 | 0 | 0 | 0 | 0 | 0 |
| 2.05 | 0 | 0.56 | 0.83 | 2.18 | 0 | 0 | 0 | 0 | 0 | 0 |
| 2.15 | 0.01 | 0.25 | 1.70 | 3.19 | 0 | 0 | 0 | 0 | 0 | 0 |
| 2.25 | 0.07 | 0.10 | 2.03 | 3.86 | 0 | 0 | 0 | 0 | 0 | 0 |
| 2.35 | 0.29 | 0.07 | 2.05 | 3.89 | 0.01 | 0 | 0 | 0.02 | 0 | 0 |
| 2.45 | 0.85 | 0.04 | 1.80 | 3.08 | 0.01 | 0.01 | 0 | 0 | 0 | 0 |
| 2.55 | 1.77 | 0.04 | 1.61 | 2.21 | 0.04 | 0.08 | 0 | 0.19 | 0 | 0 |
| 2.65 | 2.54 | 0.06 | 1.35 | 1.48 | 0.12 | 0.17 | 0 | 0.32 | 0.01 | 0 |
| 2.75 | 2.69 | 0.08 | 1.19 | 1.03 | 0.16 | 0.46 | 0.01 | 0.42 | 0.01 | 0 |
| 2.85 | 2.24 | 0.12 | 0.99 | 0.69 | 0.32 | 0.79 | 0.06 | 0.65 | 0.02 | 0 |
| 2.95 | 1.69 | 0.20 | 0.96 | 0.55 | 0.39 | 1.10 | 0.34 | 0.92 | 0.12 | 0 |
| 3.05 | 1.33 | 0.28 | 0.89 | 0.42 | 0.54 | 1.51 | 0.96 | 0.68 | 0.14 | 0 |
| 3.15 | 1.12 | 0.39 | 0.87 | 0.37 | 0.75 | 1.85 | 1.75 | 0.82 | 0.28 | 0.03 |
| 3.25 | 0.97 | 0.54 | 0.86 | 0.36 | 0.92 | 2.11 | 2.07 | 0.97 | 0.45 | 0.06 |
| 3.35 | 0.90 | 0.66 | 0.84 | 0.33 | 0.91 | 2.35 | 2.21 | 1.06 | 0.69 | 0.44 |
| 3.45 | 0.84 | 0.81 | 0.84 | 0.42 | 0.85 | 2.61 | 2.32 | 1.07 | 0.88 | 1.25 |
| 3.55 | 0.82 | 0.93 | 0.83 | 0.45 | 0.56 | 2.41 | 2.65 | 1.09 | 1.06 | 2.29 |
| 3.65 | 0.76 | 0.99 | 0.82 | 0.50 | 0.43 | 2.37 | 2.84 | 1.18 | 1.29 | 2.70 |
| 3.75 | 0.74 | 1.08 | 0.88 | 0.60 | 0.43 | 2.20 | 3.16 | 1.00 | 1.32 | 2.72 |
| 3.85 | 0.76 | 1.12 | 0.87 | 0.71 | 0.44 | 1.95 | 2.93 | 1.12 | 1.35 | 2.89 |
| 3.95 | 0.76 | 1.19 | 0.91 | 0.85 | 0.57 | 1.66 | 2.47 | 1.08 | 1.35 | 2.77 |
| 4.05 | 0.80 | 1.27 | 0.91 | 0.98 | 0.70 | 1.31 | 1.83 | 0.95 | 1.27 | 2.73 |
| 4.15 | 0.79 | 1.32 | 0.97 | 1.11 | 0.89 | 1.17 | 1.27 | 1.06 | 1.26 | 2.50 |
| 4.25 | 0.82 | 1.35 | 1.02 | 1.19 | 0.87 | 1.05 | 0.83 | 1.04 | 1.13 | 1.94 |
| 4.35 | 0.85 | 1.29 | 1.05 | 1.32 | 1.02 | 0.89 | 0.64 | 1.08 | 1.10 | 1.52 |
| 4.45 | 0.87 | 1.29 | 1.09 | 1.39 | 1.19 | 0.82 | 0.53 | 1.07 | 0.92 | 1.05 |
| 4.55 | 0.92 | 1.19 | 1.20 | 1.41 | 1.25 | 0.76 | 0.52 | 0.96 | 0.95 | 0.82 |
| 4.65 | 0.96 | 1.12 | 1.23 | 1.50 | 1.26 | 0.75 | 0.48 | 0.99 | 0.95 | 0.58 |
| 4.75 | 1.00 | 1.02 | 1.25 | 1.49 | 1.24 | 0.66 | 0.48 | 0.90 | 0.78 | 0.47 |
| 4.85 | 1.03 | 0.95 | 1.20 | 1.49 | 1.35 | 0.71 | 0.53 | 0.93 | 0.84 | 0.46 |
| 4.95 | 1.08 | 0.93 | 1.16 | 1.42 | 1.24 | 0.71 | 0.52 | 0.95 | 0.83 | 0.38 |
| 5.05 | 1.11 | 0.92 | 1.11 | 1.26 | 1.32 | 0.70 | 0.55 | 0.82 | 0.82 | 0.41 |
| 5.15 | 1.15 | 0.90 | 1.02 | 1.14 | 1.35 | 0.70 | 0.62 | 0.91 | 0.80 | 0.45 |
| 5.25 | 1.15 | 0.91 | 0.97 | 1.01 | 1.33 | 0.74 | 0.66 | 0.90 | 0.85 | 0.44 |
| 5.35 | 1.16 | 0.94 | 0.94 | 0.93 | 1.27 | 0.73 | 0.70 | 0.97 | 0.78 | 0.51 |
| 5.45 | 1.15 | 0.98 | 0.91 | 0.83 | 1.28 | 0.77 | 0.83 | 0.86 | 0.82 | 0.59 |
| 5.55 | 1.11 | 1.00 | 0.90 | 0.79 | 1.19 | 0.74 | 0.79 | 1.00 | 0.90 | 0.64 |
| 5.65 | 1.08 | 1.00 | 0.90 | 0.81 | 1.17 | 0.80 | 0.88 | 0.94 | 0.89 | 0.68 |
| 5.75 | 1.05 | 1.03 | 0.87 | 0.80 | 1.16 | 0.80 | 0.88 | 1.06 | 0.87 | 0.75 |
| 5.85 | 1.02 | 1.06 | 0.89 | 0.79 | 1.10 | 0.84 | 0.93 | 1.05 | 0.98 | 0.83 |
| 5.95 | 0.99 | 1.08 | 0.89 | 0.80 | 1.12 | 0.89 | 0.98 | 0.95 | 1.05 | 0.96 |

At 1440 K:

| r (Å) | O–O | O–Cr | O–Ag | O–Ce | Cr–Cr | Cr–Ag | Cr–Ce | Ag–Ag | Ag–Ce | Ce–Ce |
| --- | --- | --- | --- | --- | --- | --- | --- | --- | --- | --- |
| 1.45 | 0 | 0.21 | 0 | 0 | 0 | 0 | 0 | 0 | 0 | 0 |
| 1.55 | 0 | 5.17 | 0 | 0 | 0 | 0 | 0 | 0 | 0 | 0 |
| 1.65 | 0 | 11.37 | 0 | 0 | 0 | 0 | 0 | 0 | 0 | 0 |
| 1.75 | 0 | 6.73 | 0 | 0.15 | 0 | 0 | 0 | 0 | 0 | 0 |
| 1.85 | 0 | 2.84 | 0.02 | 0.61 | 0 | 0 | 0 | 0 | 0 | 0 |
| 1.95 | 0 | 1.15 | 0.29 | 1.41 | 0 | 0 | 0 | 0 | 0 | 0 |
| 2.05 | 0.01 | 0.48 | 0.91 | 2.23 | 0 | 0 | 0 | 0 | 0 | 0 |
| 2.15 | 0.03 | 0.23 | 1.71 | 3.10 | 0 | 0 | 0 | 0 | 0 | 0 |
| 2.25 | 0.10 | 0.10 | 2.09 | 3.57 | 0.01 | 0 | 0 | 0 | 0 | 0 |
| 2.35 | 0.35 | 0.09 | 2.00 | 3.55 | 0.01 | 0 | 0 | 0.04 | 0 | 0 |
| 2.45 | 0.94 | 0.06 | 1.77 | 2.90 | 0.02 | 0.03 | 0 | 0.09 | 0 | 0 |
| 2.55 | 1.76 | 0.05 | 1.53 | 2.13 | 0.05 | 0.10 | 0 | 0.16 | 0 | 0 |
| 2.65 | 2.45 | 0.07 | 1.30 | 1.47 | 0.10 | 0.22 | 0 | 0.61 | 0 | 0 |
| 2.75 | 2.60 | 0.10 | 1.13 | 1.06 | 0.27 | 0.51 | 0 | 0.85 | 0.01 | 0 |
| 2.85 | 2.19 | 0.15 | 1.01 | 0.77 | 0.26 | 0.87 | 0.12 | 0.90 | 0.06 | 0 |
| 2.95 | 1.70 | 0.22 | 0.91 | 0.57 | 0.45 | 1.14 | 0.43 | 0.91 | 0.07 | 0.01 |
| 3.05 | 1.34 | 0.32 | 0.90 | 0.46 | 0.49 | 1.41 | 1.16 | 1.01 | 0.25 | 0 |
| 3.15 | 1.09 | 0.41 | 0.87 | 0.43 | 0.71 | 1.77 | 1.72 | 1.05 | 0.30 | 0.01 |
| 3.25 | 1.02 | 0.53 | 0.86 | 0.38 | 0.83 | 2.02 | 2.13 | 1.07 | 0.54 | 0.20 |
| 3.35 | 0.93 | 0.65 | 0.82 | 0.39 | 0.83 | 2.20 | 2.21 | 1.15 | 0.71 | 0.43 |
| 3.45 | 0.87 | 0.77 | 0.85 | 0.44 | 0.74 | 2.41 | 2.29 | 1.05 | 1.01 | 1.13 |
| 3.55 | 0.80 | 0.89 | 0.84 | 0.47 | 0.57 | 2.30 | 2.62 | 1.09 | 1.20 | 1.60 |
| 3.65 | 0.77 | 0.96 | 0.84 | 0.54 | 0.47 | 2.31 | 2.88 | 1.04 | 1.28 | 2.02 |
| 3.75 | 0.77 | 1.05 | 0.87 | 0.64 | 0.43 | 2.18 | 3.22 | 1.24 | 1.29 | 2.05 |
| 3.85 | 0.77 | 1.12 | 0.86 | 0.77 | 0.49 | 1.84 | 2.99 | 1.10 | 1.35 | 2.08 |
| 3.95 | 0.76 | 1.19 | 0.89 | 0.84 | 0.59 | 1.59 | 2.51 | 1.13 | 1.45 | 2.04 |
| 4.05 | 0.79 | 1.25 | 0.91 | 0.96 | 0.73 | 1.31 | 1.78 | 1.02 | 1.27 | 2.41 |
| 4.15 | 0.80 | 1.32 | 0.97 | 1.04 | 0.86 | 1.12 | 1.27 | 1.01 | 1.25 | 2.02 |
| 4.25 | 0.82 | 1.30 | 1.04 | 1.16 | 1.00 | 0.97 | 0.93 | 1.08 | 1.20 | 1.50 |
| 4.35 | 0.85 | 1.27 | 1.05 | 1.34 | 1.11 | 0.91 | 0.73 | 1.03 | 1.11 | 1.31 |
| 4.45 | 0.88 | 1.30 | 1.13 | 1.36 | 1.21 | 0.88 | 0.65 | 1.03 | 1.01 | 0.99 |
| 4.55 | 0.92 | 1.19 | 1.19 | 1.40 | 1.24 | 0.78 | 0.60 | 0.97 | 1.09 | 0.89 |
| 4.65 | 0.95 | 1.11 | 1.19 | 1.48 | 1.23 | 0.75 | 0.55 | 0.82 | 0.91 | 0.70 |
| 4.75 | 0.98 | 1.04 | 1.22 | 1.45 | 1.26 | 0.73 | 0.50 | 0.89 | 0.84 | 0.59 |
| 4.85 | 1.03 | 1.00 | 1.18 | 1.40 | 1.35 | 0.71 | 0.53 | 0.89 | 0.89 | 0.51 |
| 4.95 | 1.07 | 0.95 | 1.16 | 1.36 | 1.25 | 0.70 | 0.60 | 0.89 | 0.80 | 0.47 |
| 5.05 | 1.11 | 0.95 | 1.08 | 1.26 | 1.26 | 0.71 | 0.60 | 0.88 | 0.87 | 0.34 |
| 5.15 | 1.11 | 0.91 | 1.02 | 1.14 | 1.27 | 0.68 | 0.66 | 0.90 | 0.86 | 0.56 |
| 5.25 | 1.16 | 0.94 | 0.99 | 1.02 | 1.24 | 0.71 | 0.69 | 0.92 | 0.84 | 0.58 |
| 5.35 | 1.14 | 0.94 | 0.95 | 0.93 | 1.19 | 0.73 | 0.70 | 0.92 | 0.84 | 0.57 |
| 5.45 | 1.13 | 0.97 | 0.94 | 0.86 | 1.20 | 0.70 | 0.79 | 0.88 | 0.87 | 0.65 |
| 5.55 | 1.11 | 0.99 | 0.92 | 0.82 | 1.22 | 0.76 | 0.79 | 0.99 | 0.90 | 0.73 |
| 5.65 | 1.09 | 1.02 | 0.91 | 0.80 | 1.18 | 0.80 | 0.83 | 1.04 | 0.97 | 0.67 |
| 5.75 | 1.06 | 1.04 | 0.90 | 0.79 | 1.15 | 0.82 | 0.88 | 1.01 | 1.00 | 0.88 |
| 5.85 | 1.03 | 1.04 | 0.89 | 0.79 | 1.11 | 0.84 | 0.92 | 1.06 | 0.98 | 0.89 |
| 5.95 | 1.01 | 1.05 | 0.89 | 0.81 | 1.12 | 0.87 | 0.94 | 1.13 | 1.02 | 1.03 |

At 1620 K:

| r (Å) | O–O | O–Cr | O–Ag | O–Ce | Cr–Cr | Cr–Ag | Cr–Ce | Ag–Ag | Ag–Ce | Ce–Ce |
| --- | --- | --- | --- | --- | --- | --- | --- | --- | --- | --- |
| 1.45 | 0 | 0.27 | 0 | 0 | 0 | 0 | 0 | 0 | 0 | 0 |
| 1.55 | 0 | 5.38 | 0 | 0 | 0 | 0 | 0 | 0 | 0 | 0 |
| 1.65 | 0 | 11.22 | 0 | 0.01 | 0 | 0 | 0 | 0 | 0 | 0 |
| 1.75 | 0 | 6.87 | 0 | 0.18 | 0 | 0 | 0 | 0 | 0 | 0 |
| 1.85 | 0 | 2.86 | 0.04 | 0.73 | 0 | 0 | 0 | 0 | 0 | 0 |
| 1.95 | 0 | 1.14 | 0.38 | 1.50 | 0 | 0 | 0 | 0 | 0 | 0 |
| 2.05 | 0.01 | 0.43 | 1.11 | 2.21 | 0 | 0 | 0 | 0 | 0 | 0 |
| 2.15 | 0.04 | 0.20 | 1.70 | 2.99 | 0 | 0 | 0 | 0 | 0 | 0 |
| 2.25 | 0.14 | 0.10 | 1.97 | 3.50 | 0.01 | 0 | 0 | 0 | 0 | 0 |
| 2.35 | 0.40 | 0.06 | 1.91 | 3.30 | 0.01 | 0 | 0 | 0 | 0 | 0 |
| 2.45 | 0.97 | 0.05 | 1.78 | 2.65 | 0.04 | 0.03 | 0 | 0.07 | 0 | 0 |
| 2.55 | 1.76 | 0.06 | 1.40 | 2.06 | 0.08 | 0.10 | 0 | 0.28 | 0 | 0 |
| 2.65 | 2.37 | 0.08 | 1.27 | 1.52 | 0.07 | 0.35 | 0 | 0.63 | 0 | 0 |
| 2.75 | 2.45 | 0.11 | 1.15 | 1.07 | 0.17 | 0.58 | 0.01 | 0.60 | 0.02 | 0 |
| 2.85 | 2.12 | 0.15 | 1.00 | 0.80 | 0.24 | 0.90 | 0.16 | 0.91 | 0.03 | 0 |
| 2.95 | 1.71 | 0.23 | 0.97 | 0.61 | 0.40 | 1.22 | 0.46 | 1.12 | 0.16 | 0 |
| 3.05 | 1.33 | 0.33 | 0.97 | 0.54 | 0.54 | 1.52 | 1.09 | 0.99 | 0.26 | 0 |
| 3.15 | 1.13 | 0.44 | 0.85 | 0.47 | 0.76 | 1.90 | 1.58 | 1.09 | 0.39 | 0.08 |
| 3.25 | 1.02 | 0.50 | 0.88 | 0.41 | 0.85 | 2.06 | 2.04 | 0.89 | 0.60 | 0.15 |
| 3.35 | 0.91 | 0.67 | 0.83 | 0.47 | 0.80 | 2.19 | 2.22 | 1.07 | 0.80 | 0.48 |
| 3.45 | 0.87 | 0.74 | 0.83 | 0.46 | 0.67 | 2.22 | 2.24 | 1.15 | 1.08 | 1.00 |
| 3.55 | 0.82 | 0.88 | 0.85 | 0.53 | 0.59 | 2.38 | 2.60 | 0.90 | 1.05 | 1.39 |
| 3.65 | 0.79 | 0.95 | 0.89 | 0.57 | 0.48 | 2.28 | 2.80 | 1.02 | 1.26 | 1.87 |
| 3.75 | 0.78 | 1.05 | 0.85 | 0.65 | 0.38 | 2.06 | 2.95 | 1.21 | 1.42 | 2.08 |
| 3.85 | 0.77 | 1.08 | 0.88 | 0.75 | 0.52 | 1.81 | 2.80 | 1.05 | 1.30 | 2.26 |
| 3.95 | 0.77 | 1.16 | 0.88 | 0.82 | 0.61 | 1.46 | 2.20 | 1.25 | 1.32 | 2.24 |
| 4.05 | 0.79 | 1.24 | 0.93 | 0.95 | 0.71 | 1.33 | 1.80 | 1.12 | 1.21 | 2.38 |
| 4.15 | 0.80 | 1.27 | 1.01 | 1.00 | 0.84 | 1.12 | 1.31 | 1.04 | 1.17 | 2.28 |
| 4.25 | 0.84 | 1.28 | 0.98 | 1.16 | 0.96 | 0.94 | 0.98 | 1.03 | 1.13 | 1.65 |
| 4.35 | 0.84 | 1.27 | 1.06 | 1.24 | 1.08 | 0.90 | 0.73 | 0.93 | 1.17 | 1.29 |
| 4.45 | 0.88 | 1.25 | 1.13 | 1.32 | 1.21 | 0.86 | 0.62 | 1.04 | 1.03 | 1.03 |
| 4.55 | 0.92 | 1.18 | 1.20 | 1.38 | 1.21 | 0.84 | 0.63 | 0.91 | 1.01 | 0.77 |
| 4.65 | 0.94 | 1.13 | 1.21 | 1.45 | 1.29 | 0.72 | 0.50 | 0.95 | 0.86 | 0.78 |
| 4.75 | 0.99 | 1.06 | 1.23 | 1.41 | 1.24 | 0.76 | 0.56 | 1.10 | 0.93 | 0.65 |
| 4.85 | 1.02 | 1.01 | 1.17 | 1.41 | 1.28 | 0.73 | 0.61 | 0.97 | 0.97 | 0.59 |
| 4.95 | 1.05 | 0.95 | 1.14 | 1.33 | 1.30 | 0.72 | 0.61 | 0.86 | 0.83 | 0.41 |
| 5.05 | 1.10 | 0.94 | 1.08 | 1.20 | 1.33 | 0.70 | 0.65 | 0.88 | 0.87 | 0.51 |
| 5.15 | 1.11 | 0.94 | 1.08 | 1.15 | 1.27 | 0.77 | 0.63 | 0.94 | 0.83 | 0.51 |
| 5.25 | 1.14 | 0.94 | 0.98 | 1.01 | 1.27 | 0.76 | 0.67 | 0.81 | 0.83 | 0.55 |
| 5.35 | 1.13 | 0.95 | 0.93 | 0.91 | 1.21 | 0.76 | 0.72 | 0.97 | 0.85 | 0.71 |
| 5.45 | 1.12 | 0.98 | 0.94 | 0.89 | 1.21 | 0.77 | 0.75 | 0.96 | 0.90 | 0.61 |
| 5.55 | 1.10 | 0.99 | 0.91 | 0.83 | 1.19 | 0.82 | 0.73 | 0.95 | 0.99 | 0.77 |
| 5.65 | 1.07 | 1.00 | 0.92 | 0.83 | 1.15 | 0.79 | 0.86 | 1.03 | 0.98 | 0.89 |
| 5.75 | 1.06 | 1.02 | 0.91 | 0.82 | 1.13 | 0.85 | 0.88 | 0.97 | 0.95 | 0.82 |
| 5.85 | 1.02 | 1.03 | 0.91 | 0.81 | 1.09 | 0.92 | 0.84 | 1.04 | 1.04 | 0.86 |
| 5.95 | 1.02 | 1.05 | 0.92 | 0.80 | 1.10 | 0.89 | 0.95 | 0.94 | 1.06 | 0.80 |

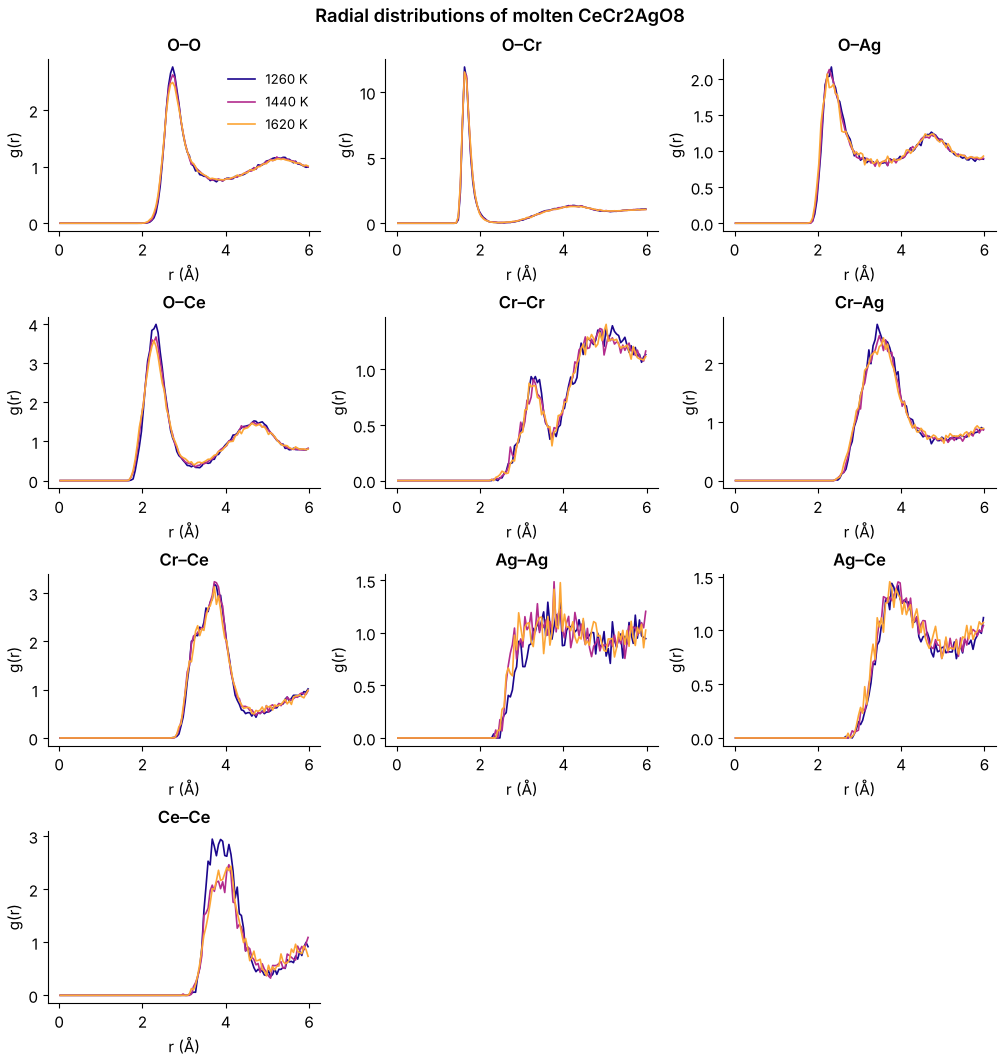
The radial distribution of each pair of elements in molten CeCr2AgO8, at 1260, 1440 and 1620 K.

The number of neighbours is the integral of 4πr²ρ g(r) out to the minimum after the first peak, on the finer steps. A peak under 0.8 doesn't count, and a pair is left out unless g(r), smoothed, then falls to under 1 and under 0.6 of the peak within the range gathered.

| T (K) | Pair | Peak (Å) | Height | Minimum (Å) | Of the second round the first | Of the first round the second |
| --- | --- | --- | --- | --- | --- | --- |
| 1260 | O–O | 2.73 | 2.8 | 3.80 | 8.99 | 8.99 |
| 1440 | O–O | 2.73 | 2.6 | 3.95 | 9.60 | 9.60 |
| 1620 | O–O | 2.73 | 2.5 | 3.90 | 9.15 | 9.15 |
| 1260 | O–Cr | 1.62 | 11.9 | 2.55 | 1.04 | 4.17 |
| 1440 | O–Cr | 1.62 | 11.5 | 2.55 | 1.03 | 4.14 |
| 1620 | O–Cr | 1.62 | 11.5 | 2.45 | 1.02 | 4.08 |
| 1260 | O–Ag | 2.33 | 2.2 | 3.60 | 0.94 | 7.51 |
| 1440 | O–Ag | 2.27 | 2.1 | 3.40 | 0.77 | 6.19 |
| 1620 | O–Ag | 2.23 | 2.1 | 3.50 | 0.83 | 6.62 |
| 1260 | O–Ce | 2.33 | 4.0 | 3.35 | 0.93 | 7.47 |
| 1440 | O–Ce | 2.33 | 3.7 | 3.30 | 0.89 | 7.11 |
| 1620 | O–Ce | 2.27 | 3.6 | 3.25 | 0.86 | 6.86 |
| 1260 | Cr–Cr | 3.33 | 0.9 | 3.75 | 0.86 | 0.86 |
| 1440 | Cr–Cr | 3.28 | 0.9 | 3.75 | 0.80 | 0.80 |
| 1620 | Cr–Cr | 3.18 | 0.9 | 3.75 | 0.77 | 0.77 |
| 1260 | Cr–Ag | 3.43 | 2.7 | 4.80 | 2.71 | 5.43 |
| 1440 | Cr–Ag | 3.48 | 2.5 | 5.10 | 2.89 | 5.79 |
| 1620 | Cr–Ag | 3.58 | 2.4 | 5.05 | 2.80 | 5.60 |
| 1260 | Cr–Ce | 3.73 | 3.2 | 4.75 | 2.69 | 5.38 |
| 1440 | Cr–Ce | 3.73 | 3.2 | 4.75 | 2.69 | 5.38 |
| 1620 | Cr–Ce | 3.73 | 3.1 | 4.70 | 2.53 | 5.06 |
| 1260 | Ag–Ce | 3.78 | 1.4 | 5.15 | 2.25 | 2.25 |
| 1440 | Ag–Ce | 3.93 | 1.5 | 5.00 | 2.07 | 2.07 |
| 1260 | Ce–Ce | 3.88 | 2.9 | 5.05 | 2.89 | 2.89 |
| 1440 | Ce–Ce | 4.08 | 2.5 | 5.05 | 2.37 | 2.37 |
| 1620 | Ce–Ce | 4.12 | 2.4 | 5.00 | 2.36 | 2.36 |

## Diffusion

The mean squared displacement of O, in Å²:

| Time (ps) | 1260 K | 1440 K | 1620 K |
| --- | --- | --- | --- |
| 0.1 | 0.44 | 0.53 | 0.62 |
| 0.2 | 0.80 | 0.99 | 1.19 |
| 0.3 | 1.06 | 1.33 | 1.64 |
| 0.4 | 1.27 | 1.62 | 2.03 |
| 0.7 | 1.74 | 2.32 | 3.01 |
| 1.2 | 2.31 | 3.23 | 4.36 |
| 1.9 | 2.95 | 4.30 | 6.03 |
| 3.1 | 3.81 | 5.83 | 8.55 |
| 5.0 | 4.97 | 7.79 | 12.09 |
| 7.5 | 6.27 | 10.17 | 16.41 |
| 10.0 | 7.43 | 12.40 | 20.55 |
| 12.5 | 8.45 | 14.52 | 24.45 |
| 15.0 | 9.52 | 16.47 | 28.53 |
| 17.5 | 10.55 | 18.34 | 32.60 |
| 20.0 | 11.52 | 20.55 | 35.37 |

The mean squared displacement of Cr, in Å²:

| Time (ps) | 1260 K | 1440 K | 1620 K |
| --- | --- | --- | --- |
| 0.1 | 0.18 | 0.22 | 0.25 |
| 0.2 | 0.38 | 0.46 | 0.55 |
| 0.3 | 0.52 | 0.66 | 0.80 |
| 0.4 | 0.64 | 0.82 | 1.02 |
| 0.7 | 0.88 | 1.20 | 1.57 |
| 1.2 | 1.15 | 1.68 | 2.36 |
| 1.9 | 1.44 | 2.26 | 3.39 |
| 3.1 | 1.84 | 3.16 | 5.14 |
| 5.0 | 2.43 | 4.47 | 7.96 |
| 7.5 | 3.26 | 6.22 | 11.52 |
| 10.0 | 4.05 | 8.08 | 15.29 |
| 12.5 | 4.92 | 9.74 | 18.71 |
| 15.0 | 5.77 | 11.46 | 22.69 |
| 17.5 | 6.62 | 12.91 | 26.48 |
| 20.0 | 7.57 | 14.88 | 28.91 |

The mean squared displacement of Ag, in Å²:

| Time (ps) | 1260 K | 1440 K | 1620 K |
| --- | --- | --- | --- |
| 0.1 | 0.25 | 0.28 | 0.32 |
| 0.2 | 0.78 | 0.90 | 1.01 |
| 0.3 | 1.37 | 1.60 | 1.82 |
| 0.4 | 1.93 | 2.28 | 2.61 |
| 0.7 | 3.24 | 4.06 | 4.71 |
| 1.2 | 4.70 | 6.54 | 7.61 |
| 1.9 | 6.37 | 9.93 | 11.45 |
| 3.1 | 8.98 | 15.53 | 17.78 |
| 5.0 | 12.57 | 23.86 | 28.40 |
| 7.5 | 16.67 | 34.69 | 42.58 |
| 10.0 | 21.27 | 44.74 | 57.23 |
| 12.5 | 25.53 | 54.15 | 73.10 |
| 15.0 | 29.88 | 65.20 | 88.11 |
| 17.5 | 32.17 | 75.72 | 101.54 |
| 20.0 | 36.34 | 87.59 | 116.73 |

The mean squared displacement of Ce, in Å²:

| Time (ps) | 1260 K | 1440 K | 1620 K |
| --- | --- | --- | --- |
| 0.1 | 0.14 | 0.17 | 0.20 |
| 0.2 | 0.32 | 0.40 | 0.50 |
| 0.3 | 0.44 | 0.59 | 0.76 |
| 0.4 | 0.54 | 0.75 | 0.99 |
| 0.7 | 0.73 | 1.11 | 1.56 |
| 1.2 | 0.94 | 1.59 | 2.32 |
| 1.9 | 1.18 | 2.16 | 3.36 |
| 3.1 | 1.56 | 3.09 | 4.98 |
| 5.0 | 2.12 | 4.52 | 7.35 |
| 7.5 | 2.84 | 6.48 | 10.42 |
| 10.0 | 3.54 | 8.63 | 13.49 |
| 12.5 | 4.12 | 10.40 | 16.81 |
| 15.0 | 4.82 | 12.21 | 20.94 |
| 17.5 | 5.20 | 13.11 | 24.61 |
| 20.0 | 5.82 | 15.26 | 27.73 |

D is a sixth of the slope between a tenth and four tenths of the run, with an error from resampling the atoms. The table has it in 10⁻⁵ cm²/s, which is a tenth of an Å²/ps.

| Element | 1260 K | 1440 K | 1620 K |
| --- | --- | --- | --- |
| O | 0.72 ± 0.05 | 1.40 ± 0.06 | 2.62 ± 0.13 |
| Cr | 0.57 ± 0.08 | 1.14 ± 0.12 | 2.39 ± 0.23 |
| Ag | 2.64 ± 0.48 | 6.99 ± 1.03 | 9.85 ± 1.04 |
| Ce | 0.41 ± 0.06 | 1.17 ± 0.14 | 2.31 ± 0.33 |

## Ionic conductivity

If the ions moved independently with their nominal charges, σ would be Σ N q² D / (V kT), which is 16.02 S/cm when q is in e, D in Å²/ps, V in Å³ and kT in eV. At 1260 K that is 16.02 × (192 × 2² × 0.0721 + 48 × 6² × 0.0568 + 24 × 1² × 0.2641 + 24 × 3² × 0.0407)/(4684 × 0.1086) = 5.31 S/cm. Ions that are bound in a complex move together and carry less. So the second value uses the growth of the squared total dipole, Σ q r, between 1 and 3 ps, in the place of 6 t Σ N q² D. Its error is from five blocks.

| T (K) | Independent (S/cm) | Dipole's growth over 6 t V (e²/Å ps) | Together (S/cm) |
| --- | --- | --- | --- |
| 1260 | 5.31 ± 0.48 | 6.17e-3 ± 1.21e-3 | 0.91 ± 0.18 |
| 1440 | 9.25 ± 0.59 | 1.27e-2 ± 2.66e-3 | 1.64 ± 0.34 |
| 1620 | 16.08 ± 0.96 | 2.49e-2 ± 2.18e-3 | 2.85 ± 0.25 |

## Viscosity

The viscosity is V/kT times the integral of a shear stress's correlation with itself. Five independent shear stresses were followed, each in two halves of the run, and the error is the standard error of those ten. The table has the integral in mPa s against its upper limit.

| Limit (ps) | 1260 K | 1440 K | 1620 K |
| --- | --- | --- | --- |
| 0.2 | 2.16 ± 0.16 | 1.60 ± 0.09 | 1.60 ± 0.07 |
| 0.4 | 2.88 ± 0.30 | 2.11 ± 0.12 | 2.02 ± 0.13 |
| 0.6 | 3.49 ± 0.44 | 2.49 ± 0.16 | 2.33 ± 0.17 |
| 0.8 | 3.92 ± 0.55 | 2.72 ± 0.18 | 2.56 ± 0.22 |
| 1.0 | 4.30 ± 0.66 | 2.97 ± 0.23 | 2.84 ± 0.27 |
| 1.2 | 4.65 ± 0.77 | 3.26 ± 0.27 | 2.97 ± 0.34 |
| 1.4 | 4.83 ± 0.87 | 3.48 ± 0.31 | 3.14 ± 0.34 |
| 1.6 | 5.08 ± 0.94 | 3.71 ± 0.32 | 3.25 ± 0.35 |
| 1.8 | 5.35 ± 0.98 | 3.81 ± 0.34 | 3.27 ± 0.34 |
| 2.0 | 5.58 ± 1.06 | 3.95 ± 0.35 | 3.28 ± 0.34 |
| 2.2 | 5.85 ± 1.21 | 4.11 ± 0.40 | 3.23 ± 0.31 |
| 2.4 | 6.12 ± 1.31 | 4.18 ± 0.42 | 3.29 ± 0.27 |
| 2.6 | 6.28 ± 1.41 | 4.37 ± 0.46 | 3.29 ± 0.31 |
| 2.8 | 6.36 ± 1.48 | 4.51 ± 0.46 | 3.26 ± 0.36 |
| 3.0 | 6.45 ± 1.57 | 4.62 ± 0.49 | 3.14 ± 0.42 |
| 3.2 | 6.64 ± 1.65 | 4.80 ± 0.49 | 3.07 ± 0.49 |
| 3.4 | 6.82 ± 1.77 | 4.76 ± 0.52 | 3.01 ± 0.49 |
| 3.6 | 7.10 ± 1.85 | 4.87 ± 0.56 | 2.94 ± 0.52 |
| 3.8 | 7.39 ± 1.91 | 4.96 ± 0.59 | 2.86 ± 0.56 |
| 4.0 | 7.64 ± 1.94 | 5.02 ± 0.61 | 2.87 ± 0.61 |

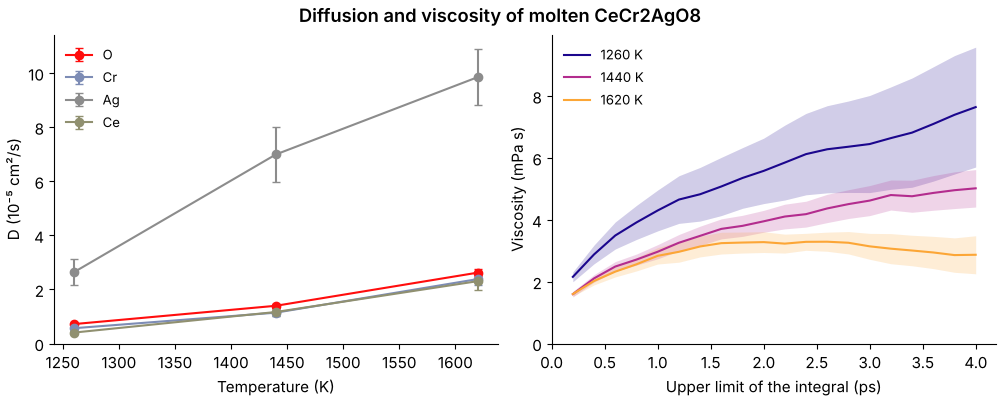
Each element's diffusion coefficient in molten CeCr2AgO8 against temperature (left), and the Green–Kubo integral of its shear stress with its standard error (right). Its noise grows with the limit, so a viscosity is read from the first stretch that rises by under 15%, if there is one, and leaves out any later drift.

Noise grows with the limit, so the value taken is the mean over the first stretch, from 0.6, 1, 1.4 or 2 ps to twice that, in which the integral rises by under 15%. Half that stretch's change is added to its error in quadrature. Failing such a stretch the last is used, and gives only a lower limit if the rise is larger than the error. At 1260 K it is over 6.57 ± 1.87 mPa s, from 2 to 4 ps. At 1440 K it is over 4.56 ± 0.72 mPa s, from 2 to 4 ps. At 1620 K it is 3.25 ± 0.33 mPa s, from 1.4 to 2.8 ps.
